# Permittivity and Born charges: Np4P3Cl7, polymorph S3

The nominal charges in Np4P3Cl7 are Np +4, P -3 and Cl -1.

## The electrons' response

A steady field polarises the electrons while the nuclei stay where they are. Density-functional perturbation theory gives that response, local fields included, here in HSE06 in our DFT code, starting from a mesh of 7×3×2 k-points. The cell is the one that was relaxed for the vibrations, in r²SCAN+rVV10 with a Hubbard U of 3.03 eV on Np, and the axes are its Cartesian ones. The gap in this run is 1.44 eV. Our DFT code warns that this mesh is coarse for a field, which can put ε∞ off by several percent.

It printed the following, with the sites numbered from 0 in the order P1, P2, P3, P4, P5, P6, Cl1, Cl2, Cl3, Cl4, Cl5, Cl6, Cl7, Cl8, Cl9, Cl10, Cl11, Cl12, Cl13, Cl14, Np1, Np2, Np3, Np4, Np5, Np6, Np7, Np8.

```
  ε∞ (high-frequency dielectric tensor):
        8.505327    -0.000083    -0.000006
       -0.000083     5.697749    -0.102692
       -0.000006    -0.102630     4.428689
  Born effective charges Z* (e; rows j = field, columns β = displacement):
    site 0:
        -2.51292   -0.04097    0.15045
         0.12567   -2.20484   -0.25062
        -0.01742    0.04143   -1.26870
    site 1:
        -2.32005    0.24887    0.96796
         0.10084   -0.20692   -0.05647
         0.09365   -0.00170   -0.51791
    site 2:
        -2.60362    0.05808   -0.02850
         0.09111   -1.16736   -0.01920
        -0.06754   -0.25472   -0.87476
    site 3:
        -2.51290    0.04097   -0.15045
        -0.12563   -2.20483   -0.25063
         0.01742    0.04143   -1.26870
    site 4:
        -2.32009   -0.24876   -0.96797
        -0.10073   -0.20690   -0.05643
        -0.09365   -0.00170   -0.51791
    site 5:
        -2.60363   -0.05801    0.02850
        -0.09104   -1.16736   -0.01921
         0.06752   -0.25472   -0.87475
    site 6:
        -1.91886    0.11209   -0.06064
         0.05843   -1.10390    1.00771
        -0.01587    1.18341   -2.14765
    site 7:
        -1.79088   -0.25846   -0.16078
         0.03612   -1.78348    0.02263
        -0.03967   -0.00839   -0.85481
    site 8:
        -2.21402   -0.06527   -0.03166
        -0.03389   -0.67543   -0.16460
         0.02412   -0.21294   -1.56711
    site 9:
        -1.65273   -0.16997    0.09043
        -0.05720   -1.79498   -0.47102
         0.03279   -0.35320   -0.86819
    site 10:
        -1.79997   -0.07360    0.13605
        -0.12407   -2.30106    0.13281
        -0.01852   -0.14793   -0.68161
    site 11:
        -0.72860   -0.02561    0.01262
        -0.00060   -1.16082   -0.40644
        -0.00534   -0.28231   -1.87237
    site 12:
        -1.45894   -0.18748    0.02892
         0.06202   -2.47518    0.35570
         0.00466    0.13710   -0.64014
    site 13:
        -1.91887   -0.11204    0.06068
        -0.05839   -1.10390    1.00772
         0.01593    1.18341   -2.14765
    site 14:
        -1.79086    0.25849    0.16078
        -0.03612   -1.78345    0.02265
         0.03966   -0.00839   -0.85480
    site 15:
        -2.21402    0.06534    0.03165
         0.03396   -0.67544   -0.16459
        -0.02413   -0.21294   -1.56711
    site 16:
        -1.65271    0.16998   -0.09046
         0.05719   -1.79494   -0.47102
        -0.03280   -0.35319   -0.86818
    site 17:
        -1.79998    0.07359   -0.13605
         0.12406   -2.30107    0.13281
         0.01852   -0.14793   -0.68161
    site 18:
        -0.72860    0.02559   -0.01263
         0.00058   -1.16081   -0.40645
         0.00533   -0.28231   -1.87237
    site 19:
        -1.45893    0.18744   -0.02891
        -0.06207   -2.47515    0.35570
        -0.00465    0.13711   -0.64014
    site 20:
         4.79587    0.31716   -0.06924
        -0.08658    5.98507    0.32172
        -0.00960    0.29930    2.72639
    site 21:
         5.23792   -0.03920   -0.44760
        -0.12830    2.13147   -0.00286
         0.17833   -0.09295    3.24574
    site 22:
         4.53266   -0.11436   -0.21748
        -0.12560    2.68922   -0.62119
        -0.02130   -0.44154    3.28448
    site 23:
         4.43414    0.29649   -0.51635
         0.02695    4.06822    0.15182
        -0.03937    0.13445    2.03663
    site 24:
         4.79587   -0.31715    0.06925
         0.08660    5.98497    0.32170
         0.00961    0.29928    2.72637
    site 25:
         5.23791    0.03905    0.44760
         0.12815    2.13147   -0.00286
        -0.17834   -0.09295    3.24574
    site 26:
         4.53266    0.11426    0.21745
         0.12551    2.68920   -0.62120
         0.02128   -0.44154    3.28448
    site 27:
         4.43415   -0.29653    0.51636
        -0.02697    4.06821    0.15182
         0.03938    0.13444    2.03663
  Z* charge neutrality: 1.450e-4 e pre-enforcement
```

The principal values of the electronic permittivity ε∞ are 4.420, 5.706 and 8.505, with a mean of 6.211. Their square roots, 2.102, 2.389 and 2.916, are the refractive indices well below the gap and above the vibrations.

The log of the vibrations tells of the spins and the U.

With spin, this code has no perturbation theory for an electric field in r²SCAN, so that is in the hybrid HSE06, without a U, on the same structure and in the same spin order.

## Born charges

A Born charge Z*(αβ) is the dipole along α that appears for each Å that the atom moves along β, which is also the force along β in a field along α. The charges have to sum to zero over the cell. Our DFT code's raw ones missed that by 0.00015 e, which it took off itself. The printed tensors come to the following in e, for one atom of each site:

| Site | Atoms | Mean | Principal values of the symmetric part |
| --- | --- | --- | --- |
| P1 | 2 | -1.995 | -2.52 -2.21 -1.25 |
| P2 | 2 | -1.015 | -2.48 -0.37 -0.19 |
| P3 | 2 | -1.549 | -2.61 -1.22 -0.82 |
| Cl1 | 2 | -1.723 | -2.85 -1.91 -0.41 |
| Cl2 | 2 | -1.476 | -1.90 -1.68 -0.84 |
| Cl3 | 2 | -1.486 | -2.22 -1.61 -0.64 |
| Cl4 | 2 | -1.439 | -1.97 -1.64 -0.70 |
| Cl5 | 2 | -1.594 | -2.32 -1.78 -0.68 |
| Cl6 | 2 | -1.254 | -2.01 -1.02 -0.73 |
| Cl7 | 2 | -1.525 | -2.51 -1.46 -0.61 |
| Np1 | 2 | 4.502 | 2.70 4.79 6.02 |
| Np2 | 2 | 3.538 | 2.13 3.24 5.25 |
| Np3 | 2 | 3.502 | 2.37 3.59 4.55 |
| Np4 | 2 | 3.513 | 1.99 4.03 4.51 |

The mean Born charges are -1.52 on P (nominally -3), -1.50 on Cl (nominally -1) and +3.76 on Np (nominally +4). A Born charge differs from the ion's own charge because electrons shift along the bonds as their lengths change. The nominal charges are only those assumed for the formula, and needn't be the ions' own.

## The lattice's part

In a slow field the ions move too, along the modes that were calculated for the vibrations at Γ. A mode with the mass-weighted eigenvector e has the dipole p(α) = Σ Z*(αβ) e(β)/√m, summed over the atoms, and adds 4π(e²/4πε₀) p(α) p(β)/(V ω²) to the permittivity, where e²/4πε₀ = 14.400 eV Å.

For the mode that adds most, at 62 cm⁻¹ (A′), |p|² is 0.12640 e²/amu, ω² is 0.01406 eV/Å²/amu and V is 714.23 Å³. So it adds 4π × 14.400 × 0.12640/(714.23 × 0.01406) = 2.277 to the trace, or 0.759 to the mean. All the real modes that carry a dipole follow.

| cm⁻¹ | Symmetry | Dipole p (e/√amu) | Δε xx | yy | zz | yz | xz | xy | Mean |
| --- | --- | --- | --- | --- | --- | --- | --- | --- | --- |
| 19.8 | A″ | 0.0073 0.0000 0.0000 | 0.009 | 0.000 | 0.000 | 0.000 | 0.000 | 0.000 | 0.003 |
| 23.9 | A′ | 0.0000 0.0007 0.0010 | 0.000 | 0.000 | 0.000 | 0.000 | 0.000 | 0.000 | 0.000 |
| 32.4 | A′ | 0.0000 0.0248 -0.0957 | 0.000 | 0.040 | 0.601 | -0.155 | 0.000 | 0.000 | 0.214 |
| 35.4 | A″ | -0.0141 0.0000 0.0000 | 0.011 | 0.000 | 0.000 | 0.000 | 0.000 | 0.000 | 0.004 |
| 36.4 | A″ | 0.0006 0.0000 0.0000 | 0.000 | 0.000 | 0.000 | 0.000 | 0.000 | 0.000 | 0.000 |
| 45.3 | A″ | -0.0058 0.0000 0.0000 | 0.001 | 0.000 | 0.000 | 0.000 | 0.000 | 0.000 | 0.000 |
| 46.2 | A′ | 0.0000 0.1174 -0.0323 | 0.000 | 0.445 | 0.034 | -0.122 | 0.000 | 0.000 | 0.160 |
| 50.9 | A″ | -0.0125 0.0000 0.0000 | 0.004 | 0.000 | 0.000 | 0.000 | 0.000 | 0.000 | 0.001 |
| 51.6 | A′ | 0.0000 0.0348 -0.0224 | 0.000 | 0.031 | 0.013 | -0.020 | 0.000 | 0.000 | 0.015 |
| 55.2 | A′ | 0.0000 -0.0940 0.0084 | 0.000 | 0.199 | 0.002 | -0.018 | 0.000 | 0.000 | 0.067 |
| 56.7 | A″ | 0.0037 0.0000 0.0000 | 0.000 | 0.000 | 0.000 | 0.000 | 0.000 | 0.000 | 0.000 |
| 58.1 | A′ | 0.0000 -0.1817 0.0092 | 0.000 | 0.674 | 0.002 | -0.034 | 0.000 | 0.000 | 0.225 |
| 61.4 | A″ | -0.0672 0.0000 0.0000 | 0.083 | 0.000 | 0.000 | 0.000 | 0.000 | 0.000 | 0.028 |
| 61.8 | A′ | 0.0000 -0.3541 -0.0320 | 0.000 | 2.259 | 0.018 | 0.204 | 0.000 | 0.000 | 0.759 |
| 63.8 | A″ | 0.0621 0.0000 0.0000 | 0.065 | 0.000 | 0.000 | 0.000 | 0.000 | 0.000 | 0.022 |
| 71.7 | A″ | 0.0647 0.0000 0.0000 | 0.056 | 0.000 | 0.000 | 0.000 | 0.000 | 0.000 | 0.019 |
| 76.6 | A′ | 0.0000 0.0614 0.0479 | 0.000 | 0.044 | 0.027 | 0.035 | 0.000 | 0.000 | 0.024 |
| 80.1 | A′ | 0.0000 -0.1603 0.1433 | 0.000 | 0.276 | 0.221 | -0.247 | 0.000 | 0.000 | 0.166 |
| 80.2 | A″ | 0.0493 0.0000 0.0000 | 0.026 | 0.000 | 0.000 | 0.000 | 0.000 | 0.000 | 0.009 |
| 84.9 | A′ | 0.0000 0.0500 -0.1196 | 0.000 | 0.024 | 0.137 | -0.057 | 0.000 | 0.000 | 0.053 |
| 88.5 | A″ | -0.0815 0.0000 0.0000 | 0.058 | 0.000 | 0.000 | 0.000 | 0.000 | 0.000 | 0.019 |
| 90.0 | A′ | 0.0000 -0.1898 0.0304 | 0.000 | 0.306 | 0.008 | -0.049 | 0.000 | 0.000 | 0.105 |
| 90.1 | A″ | 0.2342 0.0000 0.0000 | 0.466 | 0.000 | 0.000 | 0.000 | 0.000 | 0.000 | 0.155 |
| 91.3 | A′ | 0.0000 -0.2466 -0.0189 | 0.000 | 0.503 | 0.003 | 0.039 | 0.000 | 0.000 | 0.169 |
| 92.7 | A″ | 0.0872 0.0000 0.0000 | 0.061 | 0.000 | 0.000 | 0.000 | 0.000 | 0.000 | 0.020 |
| 103.4 | A″ | -0.0804 0.0000 0.0000 | 0.042 | 0.000 | 0.000 | 0.000 | 0.000 | 0.000 | 0.014 |
| 105.9 | A′ | 0.0000 0.5479 -0.1675 | 0.000 | 1.842 | 0.172 | -0.563 | 0.000 | 0.000 | 0.671 |
| 117.1 | A′ | 0.0000 -0.1877 0.1295 | 0.000 | 0.177 | 0.084 | -0.122 | 0.000 | 0.000 | 0.087 |
| 119.3 | A″ | -0.0805 0.0000 0.0000 | 0.031 | 0.000 | 0.000 | 0.000 | 0.000 | 0.000 | 0.010 |
| 130.7 | A″ | 0.1173 0.0000 0.0000 | 0.055 | 0.000 | 0.000 | 0.000 | 0.000 | 0.000 | 0.018 |
| 133.0 | A′ | 0.0000 0.3868 0.2483 | 0.000 | 0.582 | 0.240 | 0.374 | 0.000 | 0.000 | 0.274 |
| 146.8 | A′ | 0.0000 0.3880 0.0876 | 0.000 | 0.481 | 0.025 | 0.109 | 0.000 | 0.000 | 0.169 |
| 149.8 | A″ | 0.0162 0.0000 0.0000 | 0.001 | 0.000 | 0.000 | 0.000 | 0.000 | 0.000 | 0.000 |
| 154.6 | A′ | 0.0000 0.0192 0.0342 | 0.000 | 0.001 | 0.003 | 0.002 | 0.000 | 0.000 | 0.001 |
| 154.8 | A″ | 0.1797 0.0000 0.0000 | 0.093 | 0.000 | 0.000 | 0.000 | 0.000 | 0.000 | 0.031 |
| 155.2 | A″ | 0.5439 0.0000 0.0000 | 0.846 | 0.000 | 0.000 | 0.000 | 0.000 | 0.000 | 0.282 |
| 159.1 | A′ | 0.0000 -0.5220 -0.2569 | 0.000 | 0.742 | 0.180 | 0.365 | 0.000 | 0.000 | 0.307 |
| 163.1 | A″ | -0.8134 0.0000 0.0000 | 1.713 | 0.000 | 0.000 | 0.000 | 0.000 | 0.000 | 0.571 |
| 165.0 | A′ | 0.0000 -0.1924 0.4285 | 0.000 | 0.094 | 0.465 | -0.209 | 0.000 | 0.000 | 0.186 |
| 165.3 | A′ | 0.0000 -0.2797 0.1691 | 0.000 | 0.197 | 0.072 | -0.119 | 0.000 | 0.000 | 0.090 |
| 168.7 | A″ | 0.7836 0.0000 0.0000 | 1.487 | 0.000 | 0.000 | 0.000 | 0.000 | 0.000 | 0.496 |
| 170.4 | A′ | 0.0000 0.0679 0.2101 | 0.000 | 0.011 | 0.105 | 0.034 | 0.000 | 0.000 | 0.039 |
| 173.9 | A″ | 0.2268 0.0000 0.0000 | 0.117 | 0.000 | 0.000 | 0.000 | 0.000 | 0.000 | 0.039 |
| 175.4 | A″ | -0.4892 0.0000 0.0000 | 0.536 | 0.000 | 0.000 | 0.000 | 0.000 | 0.000 | 0.179 |
| 177.1 | A′ | 0.0000 -0.0053 0.0487 | 0.000 | 0.000 | 0.005 | -0.001 | 0.000 | 0.000 | 0.002 |
| 179.1 | A″ | 0.1199 0.0000 0.0000 | 0.031 | 0.000 | 0.000 | 0.000 | 0.000 | 0.000 | 0.010 |
| 180.6 | A′ | 0.0000 0.2230 -0.2741 | 0.000 | 0.105 | 0.159 | -0.129 | 0.000 | 0.000 | 0.088 |
| 183.4 | A′ | 0.0000 -0.3814 -0.0315 | 0.000 | 0.298 | 0.002 | 0.025 | 0.000 | 0.000 | 0.100 |
| 185.6 | A″ | -0.2836 0.0000 0.0000 | 0.161 | 0.000 | 0.000 | 0.000 | 0.000 | 0.000 | 0.054 |
| 191.1 | A′ | 0.0000 -0.0519 -0.0974 | 0.000 | 0.005 | 0.018 | 0.010 | 0.000 | 0.000 | 0.008 |
| 191.5 | A″ | 0.0618 0.0000 0.0000 | 0.007 | 0.000 | 0.000 | 0.000 | 0.000 | 0.000 | 0.002 |
| 197.2 | A′ | 0.0000 -0.0779 -0.3449 | 0.000 | 0.011 | 0.211 | 0.048 | 0.000 | 0.000 | 0.074 |
| 198.6 | A′ | 0.0000 0.0319 -0.1787 | 0.000 | 0.002 | 0.056 | -0.010 | 0.000 | 0.000 | 0.019 |
| 198.6 | A″ | -0.2673 0.0000 0.0000 | 0.125 | 0.000 | 0.000 | 0.000 | 0.000 | 0.000 | 0.042 |
| 200.6 | A′ | 0.0000 -0.6055 0.0357 | 0.000 | 0.628 | 0.002 | -0.037 | 0.000 | 0.000 | 0.210 |
| 204.0 | A″ | -0.0465 0.0000 0.0000 | 0.004 | 0.000 | 0.000 | 0.000 | 0.000 | 0.000 | 0.001 |
| 205.6 | A″ | 0.2765 0.0000 0.0000 | 0.125 | 0.000 | 0.000 | 0.000 | 0.000 | 0.000 | 0.042 |
| 207.9 | A′ | 0.0000 -0.1429 -0.3139 | 0.000 | 0.033 | 0.157 | 0.071 | 0.000 | 0.000 | 0.063 |
| 208.7 | A″ | -0.8632 0.0000 0.0000 | 1.179 | 0.000 | 0.000 | 0.000 | 0.000 | 0.000 | 0.393 |
| 209.5 | A′ | 0.0000 0.1047 -0.5855 | 0.000 | 0.017 | 0.538 | -0.096 | 0.000 | 0.000 | 0.185 |
| 215.2 | A″ | 0.0705 0.0000 0.0000 | 0.007 | 0.000 | 0.000 | 0.000 | 0.000 | 0.000 | 0.002 |
| 215.9 | A′ | 0.0000 0.1736 -0.0062 | 0.000 | 0.045 | 0.000 | -0.002 | 0.000 | 0.000 | 0.015 |
| 216.8 | A″ | 0.3272 0.0000 0.0000 | 0.157 | 0.000 | 0.000 | 0.000 | 0.000 | 0.000 | 0.052 |
| 217.7 | A′ | 0.0000 -0.1155 0.2215 | 0.000 | 0.019 | 0.071 | -0.037 | 0.000 | 0.000 | 0.030 |
| 219.5 | A″ | 0.0136 0.0000 0.0000 | 0.000 | 0.000 | 0.000 | 0.000 | 0.000 | 0.000 | 0.000 |
| 223.3 | A′ | 0.0000 -0.1063 -0.0731 | 0.000 | 0.016 | 0.007 | 0.011 | 0.000 | 0.000 | 0.008 |
| 232.7 | A″ | -0.1716 0.0000 0.0000 | 0.037 | 0.000 | 0.000 | 0.000 | 0.000 | 0.000 | 0.012 |
| 237.7 | A′ | 0.0000 0.1596 0.0840 | 0.000 | 0.031 | 0.009 | 0.016 | 0.000 | 0.000 | 0.013 |
| 239.9 | A″ | -0.0961 0.0000 0.0000 | 0.011 | 0.000 | 0.000 | 0.000 | 0.000 | 0.000 | 0.004 |
| 240.0 | A′ | 0.0000 0.2477 0.0493 | 0.000 | 0.073 | 0.003 | 0.015 | 0.000 | 0.000 | 0.025 |
| 241.7 | A″ | -0.0243 0.0000 0.0000 | 0.001 | 0.000 | 0.000 | 0.000 | 0.000 | 0.000 | 0.000 |
| 250.5 | A″ | -0.0229 0.0000 0.0000 | 0.001 | 0.000 | 0.000 | 0.000 | 0.000 | 0.000 | 0.000 |
| 251.3 | A′ | 0.0000 0.0944 0.0757 | 0.000 | 0.010 | 0.006 | 0.008 | 0.000 | 0.000 | 0.005 |
| 253.9 | A′ | 0.0000 0.1078 -0.1360 | 0.000 | 0.012 | 0.020 | -0.016 | 0.000 | 0.000 | 0.011 |
| 258.3 | A″ | -0.1010 0.0000 0.0000 | 0.011 | 0.000 | 0.000 | 0.000 | 0.000 | 0.000 | 0.004 |
| 278.6 | A′ | 0.0000 0.0348 0.1456 | 0.000 | 0.001 | 0.019 | 0.005 | 0.000 | 0.000 | 0.007 |
| 280.2 | A″ | -0.1430 0.0000 0.0000 | 0.018 | 0.000 | 0.000 | 0.000 | 0.000 | 0.000 | 0.006 |
| 465.4 | A′ | 0.0000 -0.1700 -0.0491 | 0.000 | 0.009 | 0.001 | 0.003 | 0.000 | 0.000 | 0.003 |
| 465.5 | A″ | -0.1089 0.0000 0.0000 | 0.004 | 0.000 | 0.000 | 0.000 | 0.000 | 0.000 | 0.001 |
| 510.3 | A′ | 0.0000 -0.2971 -0.0228 | 0.000 | 0.023 | 0.000 | 0.002 | 0.000 | 0.000 | 0.008 |
| 510.4 | A″ | 0.0078 0.0000 0.0000 | 0.000 | 0.000 | 0.000 | 0.000 | 0.000 | 0.000 | 0.000 |

With ε∞, the static permittivity is:

```
16.146   0.000   0.000
 0.000  15.965  -0.774
 0.000  -0.774   8.123
```

Its principal values are 8.05, 16.04 and 16.15, with a mean of 13.41, of which the lattice gives 54%. It is the value at fixed cell shape, harmonic and at 0 K.

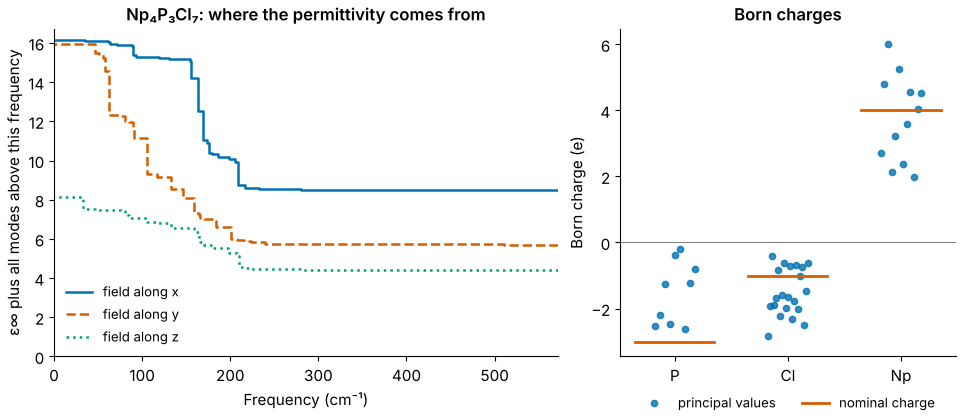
Left: the diagonal entries of the permittivity of polymorph S3 of Np4P3Cl7, as ε∞ plus what each real polar mode adds, summed from the highest mode down, so that they reach the static values at zero frequency. Right: the three principal values of the Born charge of each site, by element.

## Longitudinal modes

A long longitudinal wave of polarisation carries its own field, which stiffens it. For a wave along the unit vector q, the dynamical matrix gains 4π(e²/4πε₀) (q·p)(q·p)′/(V q·ε∞·q) between any two polar modes. The table has the polar modes' frequencies in cm⁻¹, in order, without that field and for waves along each axis. A row needn't be one mode throughout, since the field mixes them.

| No field | q along x | q along y | q along z |
| --- | --- | --- | --- |
| 19.8 | 19.8 | 19.8 | 19.8 |
| 23.9 | 23.9 | 23.9 | 23.9 |
| 32.4 | 32.4 | 32.5 | 33.6 |
| 35.4 | 35.4 | 35.4 | 35.4 |
| 36.4 | 36.4 | 36.4 | 36.4 |
| 45.3 | 45.3 | 45.3 | 45.3 |
| 46.2 | 46.2 | 46.7 | 46.3 |
| 50.9 | 50.9 | 50.9 | 50.9 |
| 51.6 | 51.6 | 51.6 | 51.6 |
| 55.2 | 55.2 | 55.4 | 55.2 |
| 56.7 | 56.7 | 56.7 | 56.7 |
| 58.1 | 58.1 | 58.7 | 58.1 |
| 61.4 | 61.6 | 61.4 | 61.4 |
| 61.8 | 61.8 | 63.8 | 61.9 |
| 63.8 | 63.9 | 66.9 | 63.8 |
| 71.7 | 71.8 | 71.7 | 71.7 |
| 76.6 | 76.6 | 76.7 | 76.7 |
| 80.1 | 80.1 | 80.2 | 80.2 |
| 80.2 | 80.3 | 80.8 | 81.0 |
| 84.9 | 84.9 | 85.0 | 85.8 |
| 88.5 | 88.6 | 88.5 | 88.5 |
| 90.0 | 90.0 | 90.1 | 90.1 |
| 90.1 | 91.2 | 90.4 | 90.1 |
| 91.3 | 91.3 | 92.7 | 91.3 |
| 92.7 | 92.9 | 93.2 | 92.7 |
| 103.4 | 103.5 | 103.4 | 103.4 |
| 105.9 | 105.9 | 113.4 | 107.0 |
| 117.1 | 117.1 | 119.2 | 117.7 |
| 119.3 | 119.4 | 119.3 | 119.3 |
| 130.7 | 130.9 | 130.7 | 130.7 |
| 133.0 | 133.0 | 136.6 | 134.9 |
| 146.8 | 146.8 | 149.8 | 147.0 |
| 149.8 | 149.8 | 149.8 | 149.8 |
| 154.6 | 154.6 | 154.6 | 154.7 |
| 154.8 | 154.8 | 154.8 | 154.8 |
| 155.2 | 156.6 | 155.2 | 155.2 |
| 159.1 | 159.1 | 162.9 | 159.9 |
| 163.1 | 165.0 | 163.1 | 163.1 |
| 165.0 | 165.3 | 165.1 | 165.2 |
| 165.3 | 165.6 | 168.7 | 168.6 |
| 168.7 | 170.4 | 170.0 | 168.7 |
| 170.4 | 173.0 | 172.2 | 173.1 |
| 173.9 | 174.3 | 173.9 | 173.9 |
| 175.4 | 177.1 | 175.4 | 175.4 |
| 177.1 | 179.0 | 177.1 | 177.2 |
| 179.1 | 180.6 | 179.1 | 179.1 |
| 180.6 | 183.4 | 181.2 | 182.9 |
| 183.4 | 183.7 | 185.6 | 183.6 |
| 185.6 | 190.3 | 188.5 | 185.6 |
| 191.1 | 191.1 | 191.2 | 191.3 |
| 191.5 | 191.8 | 191.5 | 191.5 |
| 197.2 | 197.2 | 197.3 | 198.1 |
| 198.6 | 198.6 | 198.6 | 198.6 |
| 198.6 | 199.5 | 198.6 | 200.1 |
| 200.6 | 200.6 | 204.0 | 200.6 |
| 204.0 | 204.0 | 205.6 | 204.0 |
| 205.6 | 205.9 | 207.4 | 205.6 |
| 207.9 | 207.9 | 208.7 | 208.3 |
| 208.7 | 209.5 | 209.2 | 208.7 |
| 209.5 | 215.1 | 214.2 | 215.2 |
| 215.2 | 215.8 | 215.2 | 215.9 |
| 215.9 | 215.9 | 216.8 | 216.7 |
| 216.8 | 217.7 | 217.3 | 216.8 |
| 217.7 | 219.5 | 219.5 | 219.5 |
| 219.5 | 223.3 | 222.2 | 223.2 |
| 223.3 | 231.5 | 227.6 | 232.7 |
| 232.7 | 237.7 | 232.7 | 235.0 |
| 237.7 | 239.2 | 238.3 | 239.2 |
| 239.9 | 240.0 | 239.9 | 239.9 |
| 240.0 | 241.7 | 241.7 | 241.2 |
| 241.7 | 247.3 | 246.1 | 241.7 |
| 250.5 | 250.6 | 250.5 | 250.5 |
| 251.3 | 251.3 | 252.0 | 251.6 |
| 253.9 | 253.9 | 255.4 | 255.8 |
| 258.3 | 259.1 | 258.3 | 258.3 |
| 278.6 | 278.6 | 278.7 | 279.8 |
| 280.2 | 280.9 | 280.2 | 280.2 |
| 465.4 | 465.4 | 465.5 | 465.5 |
| 465.5 | 465.6 | 465.8 | 465.5 |
| 510.3 | 510.3 | 510.4 | 510.3 |
| 510.4 | 510.4 | 511.5 | 510.4 |

The Lyddane–Sachs–Teller relation checks the bookkeeping: the product of the squared frequencies with the field, over that without it, has to equal ε(0)/ε∞ along q. Along x the product is 1.898, and 16.146/8.505 = 1.898. Along y the product is 2.802, and 15.965/5.698 = 2.802. Along z the product is 1.834, and 8.123/4.429 = 1.834.

Over all directions the highest polar vibration reaches 512 cm⁻¹, against 510 without the field.

## Error bars

The response was calculated again on the same structure on a mesh of 5×2×2, to see how much rests on the k-points. That run printed:

```
  ε∞ (high-frequency dielectric tensor):
        8.357544    -0.000082    -0.000007
       -0.000083     5.679574    -0.103491
       -0.000007    -0.103426     4.425518
  Born effective charges Z* (e; rows j = field, columns β = displacement):
    site 0:
        -2.51195   -0.03931    0.16197
         0.12173   -2.20104   -0.25542
        -0.01533    0.03977   -1.26327
    site 1:
        -2.32323    0.24900    0.92717
         0.10724   -0.20033   -0.05659
         0.09612   -0.00270   -0.51602
    site 2:
        -2.60578    0.06300   -0.01337
         0.08801   -1.15869   -0.01511
        -0.06646   -0.25288   -0.87437
    site 3:
        -2.51193    0.03929   -0.16198
        -0.12168   -2.20104   -0.25543
         0.01534    0.03977   -1.26327
    site 4:
        -2.32330   -0.24890   -0.92717
        -0.10713   -0.20032   -0.05656
        -0.09612   -0.00270   -0.51603
    site 5:
        -2.60578   -0.06292    0.01337
        -0.08794   -1.15868   -0.01511
         0.06645   -0.25288   -0.87437
    site 6:
        -1.91997    0.10861   -0.05956
         0.05740   -1.10329    1.00551
        -0.01489    1.18203   -2.14471
    site 7:
        -1.79273   -0.25296   -0.16077
         0.03553   -1.78567    0.02141
        -0.03921   -0.00851   -0.85525
    site 8:
        -2.21503   -0.06904   -0.03286
        -0.03266   -0.67393   -0.16400
         0.02372   -0.21161   -1.56385
    site 9:
        -1.65110   -0.16762    0.08724
        -0.05706   -1.79674   -0.46995
         0.03262   -0.35393   -0.86878
    site 10:
        -1.79894   -0.06598    0.13265
        -0.12202   -2.29718    0.13378
        -0.01832   -0.14694   -0.68207
    site 11:
        -0.72677   -0.02483    0.01352
        -0.00067   -1.16233   -0.40541
        -0.00559   -0.28187   -1.87108
    site 12:
        -1.45690   -0.18669    0.02692
         0.06234   -2.47905    0.35534
         0.00494    0.13668   -0.64025
    site 13:
        -1.91998   -0.10857    0.05961
        -0.05737   -1.10329    1.00551
         0.01495    1.18203   -2.14470
    site 14:
        -1.79271    0.25300    0.16078
        -0.03553   -1.78563    0.02142
         0.03921   -0.00851   -0.85524
    site 15:
        -2.21502    0.06911    0.03285
         0.03273   -0.67394   -0.16400
        -0.02373   -0.21161   -1.56384
    site 16:
        -1.65108    0.16764   -0.08727
         0.05705   -1.79668   -0.46995
        -0.03263   -0.35392   -0.86877
    site 17:
        -1.79895    0.06597   -0.13265
         0.12200   -2.29719    0.13378
         0.01831   -0.14694   -0.68207
    site 18:
        -0.72677    0.02481   -0.01354
         0.00065   -1.16233   -0.40541
         0.00557   -0.28186   -1.87108
    site 19:
        -1.45688    0.18666   -0.02691
        -0.06238   -2.47900    0.35535
        -0.00493    0.13669   -0.64026
    site 20:
         4.79519    0.30993   -0.06412
        -0.08828    5.98860    0.32186
        -0.01010    0.30033    2.72755
    site 21:
         5.24790   -0.04198   -0.43947
        -0.12583    2.12138    0.00012
         0.17161   -0.09356    3.24039
    site 22:
         4.53002   -0.12810   -0.20968
        -0.12256    2.68614   -0.61632
        -0.02221   -0.43984    3.27698
    site 23:
         4.42930    0.29315   -0.51517
         0.02359    4.06215    0.14478
        -0.03886    0.13303    2.03473
    site 24:
         4.79519   -0.30991    0.06413
         0.08830    5.98845    0.32183
         0.01011    0.30030    2.72753
    site 25:
         5.24789    0.04183    0.43946
         0.12568    2.12137    0.00012
        -0.17161   -0.09355    3.24039
    site 26:
         4.53003    0.12800    0.20964
         0.12247    2.68613   -0.61633
         0.02218   -0.43984    3.27698
    site 27:
         4.42930   -0.29319    0.51518
        -0.02362    4.06213    0.14478
         0.03886    0.13302    2.03474
  Z* charge neutrality: 1.653e-4 e pre-enforcement
```

Its mean ε∞ is 6.1542, and its Born charges differ from the first run's by at most 0.041 e. Our DFT code warns that this run's mesh is coarse for a field.

The mean of ε∞ is 6.21 ± 0.06. Worked out again, it changes by 0.056 with the field's response from the other k-mesh.

The mean static permittivity is 13.41 ± 0.14. Worked out again, it changes by 0.116 with every frequency raised by 0.08%, as the tests moved the first frozen mode, with its noise added in quadrature; by 0.063 with the field's response from the other k-mesh. In quadrature those give 0.132.

By our DFT code's own warning the response is unsettled on its k-mesh, so the true error from the mesh may be several times these bars.

The error bars are numerical, and rounded up. They leave out the functional's own error, which is usually the larger, and all effects of temperature.

```
Our DFT code, HSE06 with spin, ε∞ and the Born charges: 28 atoms (Pc at rest), 5×2×2 k-points, 500 eV, 31.4 min on one NVIDIA H100 GPU
Our DFT code, HSE06 with spin, ε∞ and the Born charges on the finer mesh: 28 atoms (Pc at rest), 7×3×2 k-points, 500 eV, 65.1 min on one NVIDIA H100 GPU
```

## Limits

The static value is harmonic, at 0 K and fixed cell shape, and leaves out any conduction by ions or electrons.
